# Local structure and the atoms' vibrations: Fe5Pd4O2F14, polymorph S1

The nominal charges in Fe5Pd4O2F14 are Fe +2, Pd +2, O -2 and F -1.

The phonons here are calculated in the learned interatomic potential that was used for the structure search.

Total scattering and X-ray absorption fine structure see distances between atoms, blurred by vibration. Neighbours tend to move together, so the blur is less than their separate motions would give. For two atoms joined by the unit vector d, the mean square relative displacement is σ² = d·U₁·d + d·U₂·d − 2⟨(d·u₁)(d·u₂)⟩, where U is an atom's own mean square displacement and the last term is summed over all the phonons with their phases.

## Polymorph S1

The phonons are the learned potential's, from a supercell of 3050 atoms and a mesh of 12×12×2 wave vectors. Distances are those of its static structure, with no thermal expansion.

### Near contacts

Each row is a set of contacts that symmetry makes equal, in the first shell of its two elements. Two elements are listed if their shortest distance is within 1.25 times the larger of their nearest-neighbour distances. A shell ends at the widest gap in their distances that begins within 1.35 times the shortest. σ² is in Å². The last column is the share of the two atoms' separate motion at 300 K that their moving together removes.

| Pair | Length (Å) | In the primitive cell | σ² at 20 K | σ² at 100 K | σ² at 200 K | σ² at 300 K | σ² at 450 K | σ² at 600 K | Correlation |
| --- | --- | --- | --- | --- | --- | --- | --- | --- | --- |
| Fe–O | 1.892 | 4 | 0.0024 | 0.0025 | 0.0027 | 0.0031 | 0.0040 | 0.0049 | 79% |
| Pd–O | 1.995 | 4 | 0.0024 | 0.0024 | 0.0026 | 0.0030 | 0.0038 | 0.0047 | 83% |
| Pd–O | 2.003 | 4 | 0.0025 | 0.0025 | 0.0027 | 0.0031 | 0.0039 | 0.0049 | 83% |
| Pd–O | 2.031 | 4 | 0.0024 | 0.0025 | 0.0029 | 0.0035 | 0.0045 | 0.0056 | 74% |
| Fe–F | 1.876 | 4 | 0.0023 | 0.0023 | 0.0025 | 0.0029 | 0.0037 | 0.0046 | 82% |
| Fe–F | 1.887 | 4 | 0.0024 | 0.0024 | 0.0027 | 0.0031 | 0.0039 | 0.0049 | 83% |
| Fe–F | 1.917 | 4 | 0.0026 | 0.0026 | 0.0029 | 0.0035 | 0.0045 | 0.0057 | 77% |
| Fe–F | 1.918 | 4 | 0.0025 | 0.0026 | 0.0029 | 0.0035 | 0.0045 | 0.0056 | 72% |
| Fe–F | 1.918 | 4 | 0.0026 | 0.0026 | 0.0029 | 0.0035 | 0.0046 | 0.0057 | 73% |
| Fe–F | 1.920 | 4 | 0.0025 | 0.0026 | 0.0029 | 0.0035 | 0.0045 | 0.0057 | 72% |
| Fe–F | 1.930 | 4 | 0.0026 | 0.0027 | 0.0031 | 0.0037 | 0.0049 | 0.0061 | 74% |
| Fe–F | 1.931 | 4 | 0.0027 | 0.0028 | 0.0032 | 0.0038 | 0.0050 | 0.0063 | 75% |
| Fe–F | 1.942 | 4 | 0.0027 | 0.0028 | 0.0032 | 0.0039 | 0.0051 | 0.0065 | 73% |
| Fe–F | 1.947 | 4 | 0.0028 | 0.0029 | 0.0033 | 0.0040 | 0.0053 | 0.0067 | 74% |
| Fe–F | 1.948 | 4 | 0.0027 | 0.0028 | 0.0032 | 0.0039 | 0.0051 | 0.0065 | 75% |
| Fe–F | 1.963 | 4 | 0.0029 | 0.0030 | 0.0035 | 0.0042 | 0.0056 | 0.0072 | 73% |
| Fe–F | 1.973 | 4 | 0.0031 | 0.0032 | 0.0037 | 0.0046 | 0.0062 | 0.0079 | 71% |
| Pd–F | 1.988 | 4 | 0.0023 | 0.0023 | 0.0026 | 0.0030 | 0.0040 | 0.0050 | 84% |

Where a shell is narrow, a measurement sees its thermal σ² and the static variance of its lengths added together. By kind, and split at any gap of over 0.2 Å, these are:

| Pair | Contacts in the primitive cell | Mean length (Å) | Static variance (Å²) | Thermal σ² at 20 K (Å²) | At 300 K | Range of lengths (Å) | Range of σ² at 300 K |
| --- | --- | --- | --- | --- | --- | --- | --- |
| Fe–O | 4 | 1.892 | 0.0000 | 0.0024 | 0.0031 | 1.892 to 1.892 | 0.0031 to 0.0031 |
| Pd–O | 12 | 2.010 | 0.0002 | 0.0024 | 0.0032 | 1.995 to 2.031 | 0.0030 to 0.0035 |
| Fe–F | 52 | 1.928 | 0.0007 | 0.0027 | 0.0037 | 1.876 to 1.973 | 0.0029 to 0.0046 |
| Pd–F | 4 | 1.988 | 0.0000 | 0.0023 | 0.0030 | 1.988 to 1.988 | 0.0030 to 0.0030 |

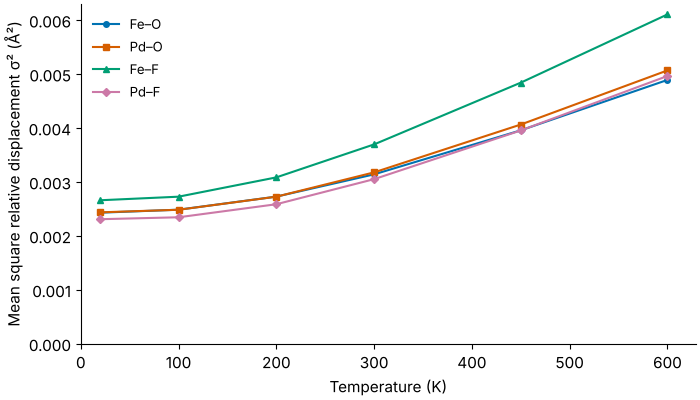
The mean σ² of each kind of near contact in S1. A stiff bond has a small value that rises slowly.

### Pair distribution

Every pair within 13.5 Å adds a Gaussian of variance σ² at its distance. With ρᵢⱼ(r) the pairs of two elements per Å and per atom, each counted from both of its atoms, ρ the atoms per Å³ and w an element's weight, G(r) = Σ wᵢ·wⱼ·ρᵢⱼ(r)/(⟨w⟩²·r) − 4πr·ρ. Here ρ = 1/14.204. For X-rays w is taken as the atomic number, and for neutrons it is the natural element's scattering length in pymatgen's table. At 300 K, in 1/Å²:

| r (Å) | X-rays | neutrons |
| --- | --- | --- |
| 1.20 | −1.06 | −1.06 |
| 1.30 | −1.15 | −1.15 |
| 1.40 | −1.24 | −1.24 |
| 1.50 | −1.33 | −1.33 |
| 1.60 | −1.42 | −1.42 |
| 1.70 | −1.50 | −1.49 |
| 1.80 | −0.76 | −0.05 |
| 1.90 | 3.53 | 7.30 |
| 2.00 | 3.18 | 4.47 |
| 2.10 | −1.08 | −1.11 |
| 2.20 | −1.93 | −1.93 |
| 2.30 | −2.03 | −2.02 |
| 2.40 | −2.08 | −1.99 |
| 2.50 | −1.80 | −1.44 |
| 2.60 | 2.08 | 0.42 |
| 2.70 | 9.21 | 2.40 |
| 2.80 | 4.75 | 1.10 |
| 2.90 | −0.33 | −0.92 |
| 3.00 | −1.40 | −1.56 |
| 3.10 | −1.27 | −1.51 |
| 3.20 | −1.41 | −1.43 |
| 3.30 | −1.06 | −1.22 |
| 3.40 | −0.88 | −1.19 |
| 3.50 | −0.62 | −1.13 |
| 3.60 | −0.80 | −0.95 |
| 3.70 | −0.03 | 0.52 |
| 3.80 | 1.17 | 2.22 |
| 3.90 | −0.27 | 1.37 |
| 4.00 | −1.09 | 0.70 |
| 4.10 | −1.28 | 0.09 |
| 4.20 | −1.09 | −0.06 |
| 4.30 | −0.59 | 0.49 |
| 4.40 | −0.38 | 0.94 |
| 4.50 | 0.22 | 0.82 |
| 4.60 | 1.50 | 0.22 |
| 4.70 | 2.25 | −0.39 |
| 4.80 | 2.51 | −0.70 |
| 4.90 | 0.32 | −1.03 |
| 5.00 | −1.26 | −1.09 |
| 5.10 | −1.35 | −0.66 |
| 5.20 | −0.11 | 0.49 |
| 5.30 | 2.98 | 2.11 |
| 5.40 | 4.98 | 2.97 |
| 5.50 | 3.00 | 2.45 |
| 5.60 | 1.73 | 2.20 |
| 5.70 | 0.58 | 1.38 |
| 5.80 | −0.67 | −0.28 |
| 5.90 | −1.34 | −1.24 |
| 6.00 | −2.07 | −1.68 |
| 6.10 | −2.44 | −1.59 |
| 6.20 | −2.15 | −1.13 |
| 6.30 | −1.59 | −0.73 |
| 6.40 | −1.36 | −0.73 |
| 6.50 | −1.69 | −1.01 |
| 6.60 | −1.95 | −0.99 |
| 6.70 | −1.36 | −0.40 |
| 6.80 | −0.52 | 0.01 |
| 6.90 | 0.20 | −0.07 |
| 7.00 | 1.45 | −0.16 |
| 7.10 | 2.25 | −0.09 |
| 7.20 | 2.95 | 0.14 |
| 7.30 | 2.98 | 0.24 |
| 7.40 | 1.17 | 0.20 |
| 7.50 | −0.22 | 0.41 |
| 7.60 | −0.51 | 0.36 |
| 7.70 | −0.86 | −0.04 |
| 7.80 | −1.38 | −0.35 |
| 7.90 | −1.36 | −0.44 |
| 8.00 | −0.32 | −0.37 |

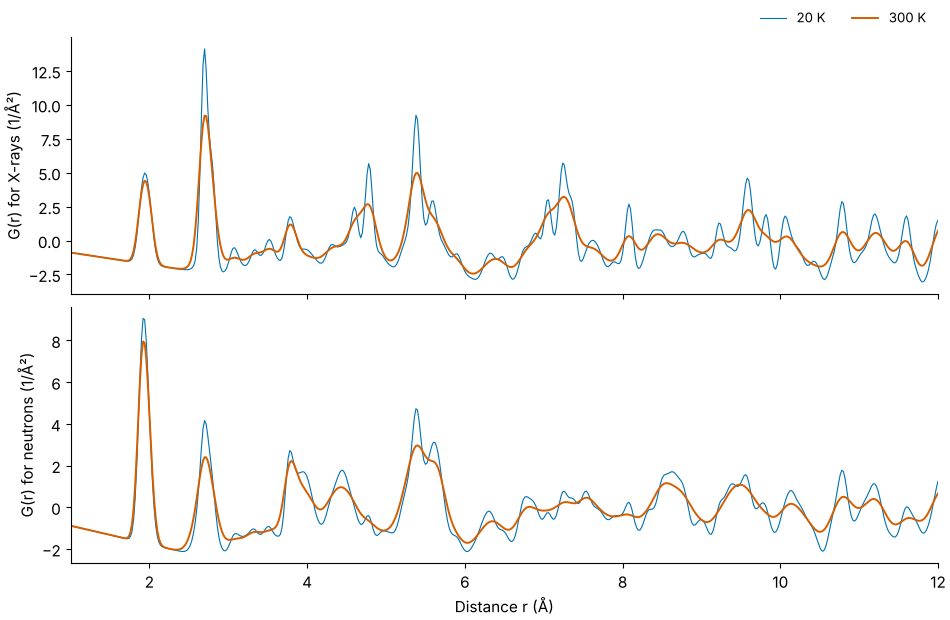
The reduced pair distribution function of S1 at 20 and 300 K, weighted for X-rays and for neutrons. The peaks' widths come from harmonic vibration alone, with no instrument's blur.

### Kinetic energies and isotopes

An atom's kinetic energy K is half of its share of every mode's energy, and its mean force constant is its mass times its mean square angular frequency. K exceeds the classical 3kT/2 by an amount that, when hot, goes as the force constant over the mass, so among one element's sites the stiffest draws the heavy isotopes most. Modes too soft to count elsewhere are given their classical energy here. For a nominal isotope one unit heavier than the element's mean mass m, whether or not it has one, ln β = (K/kT − 3/2)/(m + 1), to first order in the mass. For the first site below at 300 K that is (56.437/25.852 − 1.5)/(16.00 + 1) = 40.18×10⁻³. Between two phases at equilibrium the difference of their 1000 ln β is the vibrational part of the fractionation, per thousand. In the heaviest elements the nucleus's size matters more.

| Element | Atoms | Nearest neighbour (Å) | K at 20 K (meV) | K at 300 K | K at 600 K | Force constant (N/m) | 1000 ln β at 300 K | At 600 K |
| --- | --- | --- | --- | --- | --- | --- | --- | --- |
| O | 4 | 1.892 | 45.965 | 56.437 | 87.107 | 249 | 40.18 | 10.87 |
| F | 4 | 1.917 | 26.904 | 46.397 | 81.590 | 124 | 14.74 | 3.90 |
| F | 4 | 1.918 | 27.366 | 46.715 | 81.775 | 130 | 15.35 | 4.08 |
| F | 4 | 1.931 | 26.814 | 46.177 | 81.458 | 120 | 14.31 | 3.77 |
| F | 4 | 1.918 | 26.333 | 46.223 | 81.502 | 121 | 14.40 | 3.82 |
| F | 4 | 1.876 | 26.665 | 46.722 | 81.800 | 131 | 15.37 | 4.10 |
| F | 4 | 1.887 | 27.348 | 46.591 | 81.693 | 127 | 15.11 | 4.00 |
| F | 4 | 1.973 | 27.603 | 46.347 | 81.521 | 121 | 14.64 | 3.83 |
| Fe | 4 | 1.876 | 24.589 | 45.106 | 80.876 | 299 | 4.31 | 1.13 |
| Fe | 4 | 1.917 | 25.871 | 45.466 | 81.043 | 313 | 4.55 | 1.19 |
| Fe | 2 | 1.918 | 25.839 | 45.417 | 81.017 | 311 | 4.52 | 1.18 |
| Pd | 4 | 1.995 | 15.924 | 41.685 | 79.060 | 257 | 1.05 | 0.27 |
| Pd | 2 | 2.031 | 15.228 | 41.301 | 78.851 | 221 | 0.91 | 0.23 |
| Pd | 2 | 1.988 | 16.298 | 41.806 | 79.122 | 267 | 1.09 | 0.28 |

## Limits

As a test, six supercells were drawn from the harmonic phonons' own distribution of displacements, with zero-point motion. This is the rms force that the harmonic constants miss in them, as a share of the whole, at the first of 100, 300 and 600 K where it passes 40%. The test's supercell is smaller than the phonons', and has harmonic constants of its own. A large share need not shift an element's mean frequency much.

| T (K) | All atoms of S1 | O | F | Fe | Pd |
| --- | --- | --- | --- | --- | --- |
| 600 | 37% | 34% | 39% | 40% | 28% |

The motion is harmonic, so the peaks are symmetric. These values have no error bar of their own. The potential has no spins, so magnetic order, its heat capacity and its coupling to the lattice are left out. For Fe in S1 40% of the rms force isn't harmonic at 600 K, so that element's motion is rough from there. No separate long-range electric term is added to the phonons, so the splitting of longitudinal from transverse optical modes is missing at Γ and rough near it.


Relaxed in the learned potential, S1 has the same structure as S3 and S4, with no atom over 0.01 Å from its counterpart. So these
  values are that one structure's, and can't tell those polymorphs apart.